# Growing a film: the amorphous limit and substrates: CaSm5Po4P3, polymorph S192

The nominal charges in CaSm5Po4P3 are Ca +2, Sm +3, Po -2 and P -3.

Five copies of S1, of 104 atoms each, were melted in the learned potential at 4000 K, which is superheated and no melting point, and held there for 4 ps. Each liquid was relaxed as it stood, and also cooled from 3000 to 800 K at 137.5 K/ps and then relaxed.

To melt it, the crystal was expanded and heated in steps. The slowest element's mean square displacement in each step, as the median of the five, and then in each held liquid over its second half:
```
1200 K  0.28 Å²
1600 K  0.42 Å²
2000 K  0.55 Å²
2500 K  0.78 Å²
3200 K  1.55 Å²
4000 K  8.53 Å²
in the liquids: 14.6 18.1 15.0 14.2 12.8 Å²
```

Energies in meV/atom at 0 K. Strongest Bragg peak (S1 has 1.00; above 0.5 not counted as a glass). Share of the nominal anions bonded to another one.
```
melt  quench   E - E(S1)  V/V(S1)  Bragg peak  paired anions
   1  at once     +248.8     1.05        0.21           0.29
   2  at once     +283.7     1.06        0.23           0.30
   3  at once     +248.1     1.06        0.23           0.30
   4  at once     +286.3     1.07        0.24           0.41
   5  at once     +220.7     1.06        0.21           0.27
   1  cooled      +212.6     1.05        0.22           0.20
   2  cooled      +187.8     1.06        0.20           0.14
   3  cooled      +212.1     1.05        0.19           0.25
   4  cooled      +190.2     1.07        0.23           0.07
   5  cooled      +188.0     1.07        0.19           0.09
at once: 5 glasses, lowest +220.7, mean +257.5, standard deviation 27.5
cooled: 5 glasses, lowest +187.8, mean +198.1, standard deviation 13.0
```

The samples are small and were cooled in picoseconds, so a real amorphous film would lie lower, and the limit is an upper bound. The standard deviation is between melts, and leaves out the error of the potential. Only lattices were compared, with nothing calculated of the interface or of reactions at it. Matches in large cells often arise by chance. The glasses have more bonds between anions than the crystal, so they aren't quite the same compound in another arrangement.

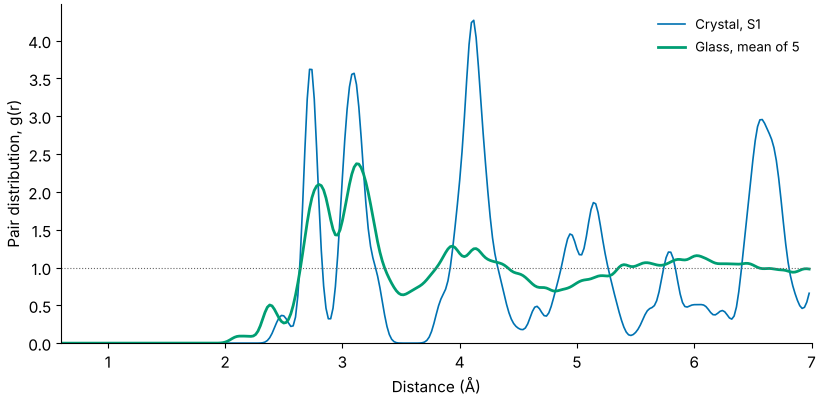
The pair distribution of all atoms in S1 and in the cooled glasses, broadened by 0.05 Å.

Each close polymorph's matches follow. Planes are indexed in the conventional cell on the first line, and a positive strain stretches the film.

```
S192: P1, a b c 7.463 9.828 11.424, angles 90.6 90.3 105.2, from DFT
substrate  face        film plane  cells, film:substrate  area (Å²)  film's strains (%)
CaF2       (0 0 1)     (0 1 0)                       1:6       87.9  +2.61 +0.47
KTaO3      (1 1 1)     (1 0 0)                       1:4      109.9  -0.50 -1.66
ZnO        (0 0 0 1)   (1 0 0)                      1:12      108.5  -1.13 -2.28
Pt         (1 1 1)     (1 0 0)                      1:16      106.9  -1.83 -2.98
MgAl2O4    (1 1 1)     (1 0 0)                       1:4      112.6  +0.75 -0.42
Au         (1 1 1)     (1 0 0)                      1:16      116.6  +2.52 +1.33
substrates that match: 6 of 29
```

```
S1: Pm, a b c 7.286 4.246 25.905, angles 90.0 98.0 90.0, from DFT, at this ordering's positions with shared sites taken as one
substrate  face        film plane  cells, film:substrate  area (Å²)  film's strains (%)
InP        (1 1 1)     (0 0 1)                       1:2       30.0  -1.04 -1.96
Pt         (1 1 1)     (0 0 1)                       2:9       60.1  -0.94 -1.85
MgO        (1 1 0)     (0 0 1)                       2:5       62.0  +1.58 -1.39
ZnO        (0 0 0 1)   (0 0 1)                       2:7       63.3  +1.61 +0.67
Cu         (1 1 1)     (1 0 0)                      1:20      109.8  +2.72 -2.81
BaF2       (0 0 1)     (1 0 0)                       1:6      114.1  +2.69 +0.98
substrates that match: 6 of 29
```

```
S58: Pm, a b c 7.347 4.251 26.093, angles 90.0 95.0 90.0, from DFT
substrate  face        film plane  cells, film:substrate  area (Å²)  film's strains (%)
InP        (1 1 1)     (0 0 1)                       1:2       30.0  -1.87 -2.09
BaF2       (1 1 1)     (0 0 1)                       1:2       32.9  +2.79 +2.56
Cu         (1 1 1)     (0 0 1)                       1:6       32.9  +2.81 +2.58
Pt         (1 1 1)     (0 0 1)                       2:9       60.1  -1.76 -1.98
ZnO        (0 0 0 1)   (0 0 1)                       2:7       63.3  +0.76 +0.54
MgO        (1 1 0)     (0 0 1)                       2:5       62.0  +0.74 -1.52
substrates that match: 7 of 29, the first 6 shown
```

```
S35: Cm, a b c 51.789 4.254 7.352, angles 90.0 93.1 90.0, from DFT
substrate  face        film plane  cells, film:substrate  area (Å²)  film's strains (%)
InP        (1 1 1)     (1 0 0)                       1:2       30.0  -1.93 -2.14
BaF2       (1 1 1)     (1 0 0)                       1:2       32.9  +2.72 +2.50
Cu         (1 1 1)     (1 0 0)                       1:6       32.9  +2.75 +2.53
Pt         (1 1 1)     (1 0 0)                       2:9       60.1  -1.82 -2.04
ZnO        (0 0 0 1)   (1 0 0)                       2:7       63.3  +0.70 +0.48
MgO        (1 1 0)     (1 0 0)                       2:5       62.0  +0.67 -1.57
substrates that match: 7 of 29, the first 6 shown
```

```
S68: P1, a b c 7.340 8.509 26.062, angles 90.0 85.2 89.9, from DFT
substrate  face        film plane  cells, film:substrate  area (Å²)  film's strains (%)
InP        (1 1 1)     (0 0 1)                       1:4       60.0  -1.77 -2.17
BaF2       (1 1 1)     (0 0 1)                       1:4       65.8  +2.89 +2.47
Cu         (1 1 1)     (0 0 1)                      1:12       65.9  +2.91 +2.49
substrates that match: 3 of 29
```

```
S31: P1, a b c 8.483 8.501 26.323, angles 90.4 98.9 119.9, from DFT
substrate  face        film plane  cells, film:substrate  area (Å²)  film's strains (%)
Pt         (1 1 1)     (0 0 1)                       1:9       60.1  -1.76 -2.05
InP        (1 1 1)     (0 0 1)                       1:4       60.0  -1.87 -2.15
ZnO        (0 0 0 1)   (0 0 1)                       1:7       63.3  +0.76 +0.47
Au         (1 1 1)     (0 0 1)                       1:9       65.6  +2.60 +2.30
BaF2       (1 1 1)     (0 0 1)                       1:4       65.8  +2.79 +2.49
Cu         (1 1 1)     (0 0 1)                      1:12       65.9  +2.81 +2.51
substrates that match: 6 of 29
```

```
F2: P1, a b c 8.510 8.553 25.698, angles 80.5 85.5 60.6, from DFT, at this ordering's positions with shared sites taken as one
substrate  face        film plane  cells, film:substrate  area (Å²)  film's strains (%)
ZnO        (0 0 0 1)   (0 0 1)                       1:7       63.3  +0.54 -0.71
Au         (1 1 1)     (0 0 1)                       1:9       65.6  +2.38 +1.10
BaF2       (1 1 1)     (0 0 1)                       1:4       65.8  +2.57 +1.28
Cu         (1 1 1)     (0 0 1)                      1:12       65.9  +2.59 +1.31
substrates that match: 4 of 29
```

```
S90: P1, a b c 4.242 14.672 26.535, angles 100.4 90.0 90.1, from DFT
substrate  face        film plane  cells, film:substrate  area (Å²)  film's strains (%)
InP        (1 1 1)     (0 0 1)                       1:4       60.0  -1.67 -1.91
MgO        (1 1 0)     (0 0 1)                       1:5       62.0  +0.89 -1.30
BaF2       (1 1 1)     (0 0 1)                       1:4       65.8  +2.99 +2.74
substrates that match: 3 of 29
```

```
F3: P1, a b c 7.415 8.435 26.149, angles 99.1 98.0 90.3, from DFT, at this ordering's positions with shared sites taken as one
substrate  face        film plane  cells, film:substrate  area (Å²)  film's strains (%)
InP        (1 1 1)     (0 0 1)                       1:4       60.0  -1.27 -2.81
substrates that match: 1 of 29
```

```
S46: Pm, a b c 7.332 4.249 26.165, angles 90.0 90.4 90.0, from DFT
substrate  face        film plane  cells, film:substrate  area (Å²)  film's strains (%)
InP        (1 1 1)     (0 0 1)                       1:2       30.0  -1.68 -2.04
BaF2       (1 1 1)     (0 0 1)                       1:2       32.9  +2.99 +2.61
Pt         (1 1 1)     (0 0 1)                       2:9       60.1  -1.57 -1.93
ZnO        (0 0 0 1)   (0 0 1)                       2:7       63.3  +0.96 +0.59
MgO        (1 1 0)     (0 0 1)                       2:5       62.0  +0.93 -1.47
Au         (1 1 1)     (0 0 1)                       2:9       65.6  +2.80 +2.42
substrates that match: 6 of 29
```

Those substrates' conventional cells, in Å, as relaxed in r²SCAN+rVV10:
```
CaF2     Fm-3m     5.413 5.413 5.413
KTaO3    Pm-3m     3.982 3.982 3.982
ZnO      P6_3mc    3.231 3.231 5.201
Pt       Fm-3m     3.929 3.929 3.929
MgAl2O4  Fd-3m     8.064 8.064 8.064
Au       Fm-3m     4.103 4.103 4.103
InP      F-43m     5.887 5.887 5.887
MgO      Fm-3m     4.187 4.187 4.187
Cu       Fm-3m     3.561 3.561 3.561
BaF2     Fm-3m     6.166 6.166 6.166
```
